# Growing a film: the amorphous limit and substrates: Zr5Po4F12, polymorph S2

The nominal charges in Zr5Po4F12 are Zr +4, Po -2 and F -1.

Five copies of S1, of 126 atoms each, were melted in the learned potential at 2500 K, which is superheated and no melting point, and held there for 4 ps. Each liquid was relaxed as it stood, and also cooled from 1875 to 500 K at 85.9 K/ps and then relaxed.

To melt it, the crystal was expanded and heated in steps. The slowest element's mean square displacement in each step, as the median of the five, and then in each held liquid over its second half:
```
1200 K  0.74 Å²
1600 K  1.36 Å²
2000 K  2.39 Å²
2500 K  4.01 Å²
in the liquids: 9.1 7.3 10.3 6.4 7.2 Å²
```

Energies in meV/atom at 0 K. Strongest Bragg peak (S1 has 0.59; above 0.5 not counted as a glass). Share of the nominal anions bonded to another one.
```
melt  quench   E - E(S1)  V/V(S1)  Bragg peak  paired anions
   1  at once     +111.4     1.05        0.12           0.14
   2  at once     +126.5     1.11        0.11           0.03
   3  at once     +126.9     1.13        0.12           0.05
   4  at once     +133.1     1.19        0.11           0.07
   5  at once     +129.7     1.09        0.11           0.07
   1  cooled      +105.0     1.24        0.14           0.04
   2  cooled      +101.0     1.28        0.12           0.10
   3  cooled      +108.9     1.25        0.13           0.07
   4  cooled      +122.3     1.33        0.13           0.06
   5  cooled      +122.5     1.28        0.11           0.05
at once: 5 glasses, lowest +111.4, mean +125.5, standard deviation 8.3
cooled: 5 glasses, lowest +101.0, mean +111.9, standard deviation 9.9
```

The samples are small and were cooled in picoseconds, so a real amorphous film would lie lower, and the limit is an upper bound. The standard deviation is between melts, and leaves out the error of the potential. Only lattices were compared, with nothing calculated of the interface or of reactions at it. Matches in large cells often arise by chance.

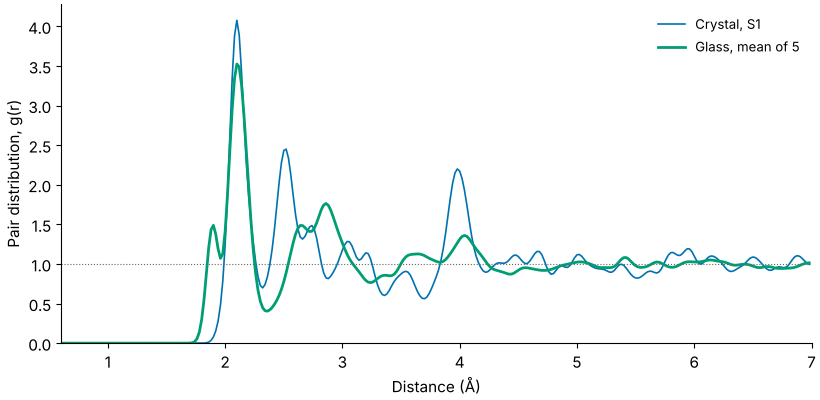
The pair distribution of all atoms in S1 and in the cooled glasses, broadened by 0.05 Å.

Each close polymorph's matches follow. Planes are indexed in the conventional cell on the first line, and a positive strain stretches the film.

```
S2: P1, a b c 7.724 8.657 14.419, angles 98.9 97.7 116.4, from DFT
substrate  face        film plane  cells, film:substrate  area (Å²)  film's strains (%)
GaP        (0 0 1)     (0 0 1)                       1:4       59.2  -0.41 -0.77
Si         (0 0 1)     (0 0 1)                       1:4       59.1  -0.50 -0.85
CaF2       (0 0 1)     (0 0 1)                       1:4       58.6  -0.90 -1.25
SrTiO3     (0 0 1)     (0 0 1)                       1:4       60.7  +0.91 +0.55
NaCl       (0 0 1)     (0 0 1)                       1:4       61.6  +1.64 +1.28
LiF        (0 0 1)     (0 0 1)                       1:8       63.3  +2.98 +2.62
substrates that match: 8 of 29, the first 6 shown
```

```
S1: P1, a b c 7.777 7.874 14.780, angles 96.7 102.2 107.1, from DFT
substrate  face        film plane  cells, film:substrate  area (Å²)  film's strains (%)
Au         (1 1 1)     (0 1 0)                      1:15      109.3  -0.12 -2.54
MgO        (1 1 1)     (0 1 0)                      1:15      113.8  +1.92 -0.56
substrates that match: 2 of 29
```

```
S4: P1, a b c 7.818 8.511 14.370, angles 89.4 81.9 62.9, from DFT
substrate  face        film plane  cells, film:substrate  area (Å²)  film's strains (%)
GaP        (0 0 1)     (0 0 1)                       1:4       59.2  +1.51 -1.63
Si         (0 0 1)     (0 0 1)                       1:4       59.1  +1.43 -1.71
CaF2       (0 0 1)     (0 0 1)                       1:4       58.6  +1.02 -2.11
SrTiO3     (0 0 1)     (0 0 1)                       1:4       60.7  +2.86 -0.32
NdGaO3     (1 0 1)     (0 0 1)                       2:2      119.2  +1.76 -1.13
LiF        (0 0 1)     (0 1 0)                      1:14      110.7  +1.76 -2.17
substrates that match: 6 of 29
```

```
S8: P1, a b c 7.724 8.498 14.493, angles 83.6 82.4 63.0, from DFT
substrate  face        film plane  cells, film:substrate  area (Å²)  film's strains (%)
CaF2       (0 0 1)     (0 0 1)                       1:4       58.6  +1.09 -0.89
Si         (0 0 1)     (0 0 1)                       1:4       59.1  +1.50 -0.49
GaP        (0 0 1)     (0 0 1)                       1:4       59.2  +1.58 -0.41
SrTiO3     (0 0 1)     (0 0 1)                       1:4       60.7  +2.93 +0.91
NdGaO3     (1 0 1)     (0 0 1)                       2:2      119.2  +1.83 +0.09
LaAlO3     (0 1 -1 2)  (0 0 1)                       2:4      114.4  -0.14 -2.10
substrates that match: 6 of 29
```

```
S14: P1, a b c 7.901 7.920 14.380, angles 100.6 96.7 107.7, from DFT
substrate  face        film plane  cells, film:substrate  area (Å²)  film's strains (%)
CdTe       (1 1 0)     (0 0 1)                       1:2       60.2  +2.14 -1.17
MgO        (1 1 1)     (1 0 -1)                     1:15      113.8  -1.03 -1.48
MgF2       (1 1 0)     (0 0 1)                       2:6      118.1  +1.75 -2.62
LiF        (0 0 1)     (0 1 0)                      1:14      110.7  +0.99 -2.84
substrates that match: 4 of 29
```

```
S12: P1, a b c 4.098 6.827 33.901, angles 92.2 91.2 91.2, from DFT
substrate  face        film plane  cells, film:substrate  area (Å²)  film's strains (%)
Ge         (1 1 1)     (0 0 1)                       1:2       27.7  +1.71 -2.70
GaAs       (1 1 1)     (0 0 1)                       1:2       27.6  +1.63 -2.78
CdTe       (1 1 1)     (0 0 1)                       2:3       55.3  +1.63 -2.78
substrates that match: 3 of 29
```

```
S7: P1, a b c 7.710 8.566 14.355, angles 85.7 82.2 63.4, from DFT
substrate  face        film plane  cells, film:substrate  area (Å²)  film's strains (%)
Si         (0 0 1)     (0 0 1)                       1:4       59.1  +0.35 -0.35
GaP        (0 0 1)     (0 0 1)                       1:4       59.2  +0.44 -0.26
CaF2       (0 0 1)     (0 0 1)                       1:4       58.6  -0.05 -0.74
SrTiO3     (0 0 1)     (0 0 1)                       1:4       60.7  +1.77 +1.06
NaCl       (0 0 1)     (0 0 1)                       1:4       61.6  +2.51 +1.79
Au         (1 1 1)     (0 1 0)                      1:15      109.3  +2.75 -2.95
substrates that match: 8 of 29, the first 6 shown
```

```
S143: P1, a b c 4.115 6.876 33.752, angles 92.5 91.8 91.0, from DFT
substrate  face        film plane  cells, film:substrate  area (Å²)  film's strains (%)
SiC        (0 0 0 1)   (0 0 1)                       2:7       57.3  +2.66 -1.38
substrates that match: 1 of 29
```

```
S6: P1, a b c 7.735 8.543 14.631, angles 87.0 75.3 64.4, from DFT
substrate  face        film plane  cells, film:substrate  area (Å²)  film's strains (%)
GaP        (0 0 1)     (0 0 1)                       1:4       59.2  +0.80 -1.48
Si         (0 0 1)     (0 0 1)                       1:4       59.1  +0.71 -1.57
CaF2       (0 0 1)     (0 0 1)                       1:4       58.6  +0.31 -1.96
SrTiO3     (0 0 1)     (0 0 1)                       1:4       60.7  +2.14 -0.18
NaCl       (0 0 1)     (0 0 1)                       1:4       61.6  +2.88 +0.55
NdGaO3     (1 0 1)     (0 0 1)                       2:2      119.2  +1.16 -1.10
substrates that match: 6 of 29
```

```
S55: P1, a b c 4.101 6.791 35.368, angles 91.1 90.9 90.9, from DFT
substrate  face        film plane  cells, film:substrate  area (Å²)  film's strains (%)
Ge         (1 1 1)     (0 0 1)                       1:2       27.7  +2.12 -2.63
GaAs       (1 1 1)     (0 0 1)                       1:2       27.6  +2.03 -2.71
CdTe       (1 1 1)     (0 0 1)                       2:3       55.3  +2.03 -2.71
substrates that match: 3 of 29
```

```
S227: P1, a b c 4.107 6.629 35.486, angles 89.1 88.4 90.0, from DFT
substrates that match: 0 of 29
```

```
S221: P1, a b c 4.089 6.452 35.879, angles 94.9 93.2 90.2, from DFT
substrate  face        film plane  cells, film:substrate  area (Å²)  film's strains (%)
MgO        (0 0 1)     (0 0 1)                       2:6       52.6  +2.39 -2.68
substrates that match: 1 of 29
```

Those substrates' conventional cells, in Å, as relaxed in r²SCAN+rVV10:
```
GaP      F-43m     5.439 5.439 5.439
Si       Fd-3m     5.434 5.434 5.434
CaF2     Fm-3m     5.413 5.413 5.413
SrTiO3   Pm-3m     3.897 3.897 3.897
NaCl     Fm-3m     5.551 5.551 5.551
LiF      Fm-3m     3.977 3.977 3.977
Au       Fm-3m     4.103 4.103 4.103
MgO      Fm-3m     4.187 4.187 4.187
NdGaO3   Pnma      5.504 7.711 5.429
LaAlO3   R-3c      5.351 5.351 13.075
CdTe     F-43m     6.523 6.523 6.523
MgF2     P4_2/mnm  4.595 4.595 3.030
Ge       Fd-3m     5.654 5.654 5.654
GaAs     F-43m     5.649 5.649 5.649
SiC      P6_3mc    3.074 3.074 10.063
```
